# Powder patterns and thermal motion: CrGaS3O12, polymorph F1

DFT here is VASP in r²SCAN+rVV10.

The nominal charges in CrGaS3O12 are Cr +3, Ga +3, S +6 and O -2.

The phonons here are calculated in the learned interatomic potential that was used for the structure search.

A powder pattern is how a laboratory would recognise the phase. The lines' places follow from the cell by Bragg's law, λ = 2d sin θ, and their strengths from the structure factor F = Σ f·exp(−2π² g·U·g)·exp(2πi g·r), summed over the atoms. Here g is the reciprocal vector of length 1/d, r an atom's place, U its tensor of mean square displacements, and f its scattering strength. For X-rays f starts at the atomic number and falls with sin θ/λ, and for neutrons it's a fixed length, which doesn't grow with the atomic number. Both come from standard tables for neutral, natural atoms. The wavelength is set to λ = 1.5406 Å (copper Kα₁) throughout.

Polymorph F1 is an ensemble of orderings. Patterns were simulated for ordering F1-1 (R-3, 34 atoms) and ordering F1-3 (P1, 34 atoms), which stand for 51% and 45% of its weight at 300 K, each for itself and for any uncalculated orderings that are assigned to it. The drawn pattern is their sum with those weights. Each is a periodic ordering, so disorder within a crystal isn't included.

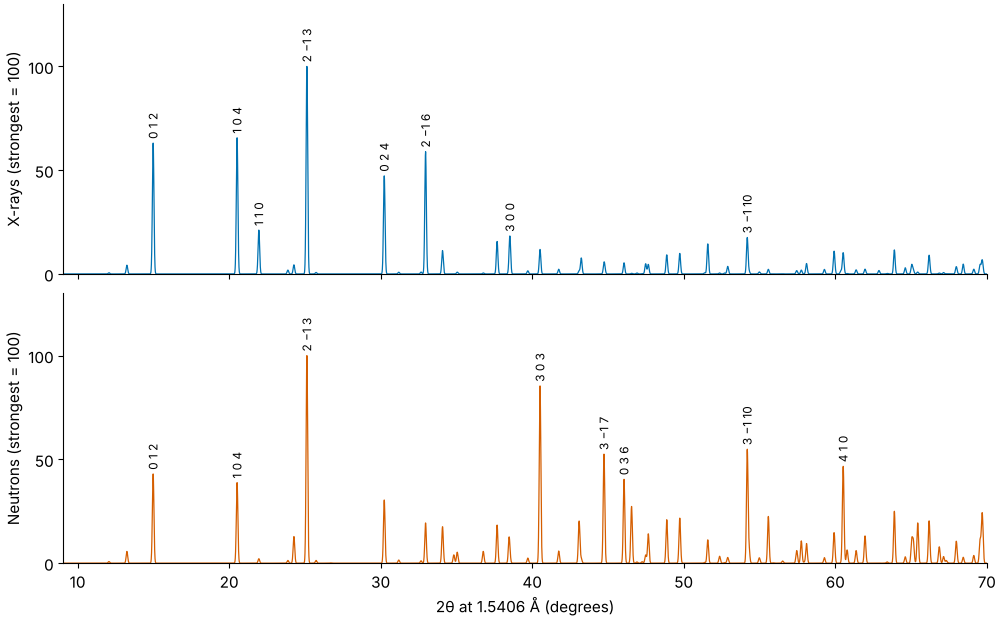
The calculated powder pattern of ordering F1-1 and ordering F1-3, added by their weights as separate crystallites, for X-rays (top) and neutrons (bottom). Lines are given a full width of 0.12°, and some strong peaks are labelled, in the conventional cell of ordering F1-1, by the reflection that adds the most at their top.

## Ordering F1-1

DFT's static cell, in R-3, has a = 8.052, b = 8.052 and c = 21.947 Å, with α = 90.0°, β = 90.0° and γ = 120.0°. The thermal strain comes from the learned potential's phonons in twelve strained cells. To first order it is the elastic compliance times Σ E·γ/V, where E is a mode's energy with its zero-point part, γ its Grüneisen tensor and V the volume. At 300 K that gives 0.48%, 0.48% and 0.13% along a, b and c. The cell then has a = 8.090, b = 8.090 and c = 21.975 Å, with α = 90.0°, β = 90.0° and γ = 120.0°, which is 1.1% larger in volume. The fractional coordinates are left as DFT's.

### Thermal motion

An atom of mass m has U = Σ E·e·e*/(m·ω²), averaged over the mesh's wave vectors and summed over the branches, where E is a mode's energy with its zero-point part and e the atom's part of its eigenvector. These come from the learned potential's harmonic phonons, on a mesh of 8×8×8. A finite mesh misses a little of the longest waves' motion. At 300 K the distinct sites have the following, in Å², with B = 8π²U for the mean.

| Element and Wyckoff letter | x | y | z | Least U | Middle | Greatest | Mean U | B |
| --- | --- | --- | --- | --- | --- | --- | --- | --- |
| O f | 0.5318 | 0.6575 | 0.8585 | 0.0045 | 0.0148 | 0.0183 | 0.0125 | 0.99 |
| O f | 0.5760 | 0.4728 | 0.9336 | 0.0047 | 0.0084 | 0.0168 | 0.0100 | 0.79 |
| O f | 0.1242 | 0.6242 | 0.7556 | 0.0046 | 0.0083 | 0.0126 | 0.0085 | 0.67 |
| O f | 0.0901 | 0.8614 | 0.7024 | 0.0051 | 0.0101 | 0.0205 | 0.0119 | 0.94 |
| S f | 0.7086 | 0.9980 | 0.7496 | 0.0040 | 0.0043 | 0.0064 | 0.0049 | 0.39 |
| Cr c | 0.6667 | 0.3333 | 0.6813 | 0.0045 | 0.0045 | 0.0047 | 0.0046 | 0.36 |
| Ga c | 0.0000 | 0.0000 | 0.8565 | 0.0050 | 0.0052 | 0.0052 | 0.0052 | 0.41 |

| T (K) | Mean U of O | Mean U of S | Mean U of Cr | Mean U of Ga |
| --- | --- | --- | --- | --- |
| 0 | 0.0036 | 0.0015 | 0.0014 | 0.0014 |
| 100 | 0.0049 | 0.0022 | 0.0020 | 0.0022 |
| 200 | 0.0077 | 0.0035 | 0.0032 | 0.0036 |
| 300 | 0.0107 | 0.0049 | 0.0046 | 0.0052 |
| 400 | 0.0139 | 0.0063 | 0.0059 | 0.0068 |
| 600 | 0.0204 | 0.0093 | 0.0087 | 0.0100 |
| 900 | 0.0302 | 0.0138 | 0.0130 | 0.0150 |

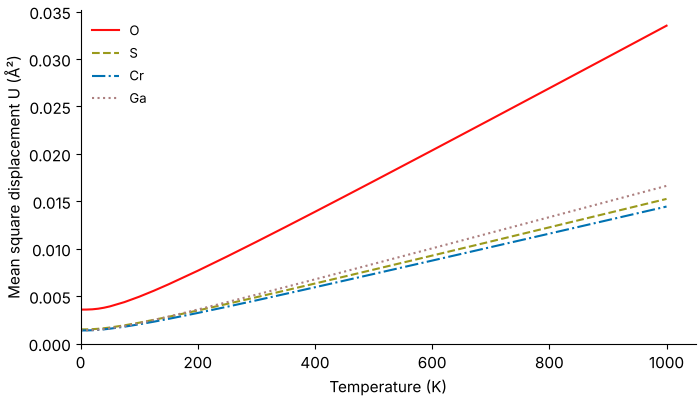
The harmonic mean square displacement along one direction in ordering F1-1, averaged over directions and over each element's atoms. What remains at 0 K is zero-point motion.

### The strongest X-ray line, worked through

For 1 0 4, d = 4.3232 Å, so 2θ = 20.53° and sin θ/λ = 0.1157 per Å. Each element's sum is over its atoms in the calculated cell of 34, and holds their phases and thermal factors.

| Element | f (electrons) | Sum, real part | Imaginary part |
| --- | --- | --- | --- |
| O | 7.02 | −2.352 | 0.000 |
| S | 13.69 | 0.992 | 0.000 |
| Cr | 21.24 | −1.548 | 0.000 |
| Ga | 28.10 | −1.779 | 0.000 |

Adding f times each sum gives |F| = 85.8 electrons. The line's strength is |F|² times the number of equivalent reflections, 6, times the Lorentz and polarisation factor (1 + cos²2θ)/(sin²θ·cos θ) = 60.1. Neutrons have the same form without the factor 1 + cos²2θ.

### Lines

From 2θ = 3.1° to 70°, 102 distinct reflections reach 1% of the strongest for X-rays or for neutrons. Reflections that overlap are listed apart.

| h k l | d (Å) | 2θ (°) | Equivalents | X-ray F (electrons) | X-ray strength (strongest = 100) | Neutron F (fm) | Neutron strength (strongest = 100) |
| --- | --- | --- | --- | --- | --- | --- | --- |
| 1 0 1 | 6.6753 | 13.25 | 6 | 14.4 | 6.9 | 7.6 | 9.1 |
| 0 1 2 | 5.9075 | 14.98 | 6 | 60.7 | 95.7 | 22.6 | 63.9 |
| 1 0 4 | 4.3232 | 20.53 | 6 | 85.8 | 100.0 | 29.4 | 58.3 |
| 1 1 0 | 4.0451 | 21.96 | 6 | 52.5 | 32.5 | 7.4 | 3.3 |
| 0 1 5 | 3.7231 | 23.88 | 6 | 15.3 | 2.3 | 4.4 | 1.0 |
| 0 0 6 | 3.6625 | 24.28 | 2 | 46.6 | 6.9 | 34.9 | 19.8 |
| 1 1 3 | 3.5411 | 25.13 | 6 | 82.9 | 61.2 | 34.8 | 55.3 |
| 2 −1 3 | 3.5411 | 25.13 | 6 | 101.5 | 91.7 | 45.8 | 95.5 |
| 0 2 1 | 3.4595 | 25.73 | 6 | 11.7 | 1.2 | 7.0 | 2.2 |
| 0 2 4 | 2.9538 | 30.23 | 6 | 109.9 | 72.7 | 38.1 | 46.5 |
| 1 0 7 | 2.8648 | 31.20 | 6 | 19.7 | 2.2 | 11.2 | 3.8 |
| 2 0 5 | 2.7394 | 32.66 | 6 | 14.6 | 1.1 | 6.2 | 1.1 |
| 1 1 6 | 2.7150 | 32.96 | 6 | 88.6 | 39.1 | 15.8 | 6.8 |
| 2 −1 6 | 2.7150 | 32.96 | 6 | 99.7 | 49.6 | 28.0 | 21.5 |
| 2 1 1 | 2.6291 | 34.07 | 6 | 36.3 | 6.1 | 21.1 | 11.4 |
| 3 −1 1 | 2.6291 | 34.07 | 6 | 48.6 | 11.0 | 23.2 | 13.8 |
| 1 2 2 | 2.5744 | 34.82 | 6 | 1.0 | 0.0 | 9.1 | 2.0 |
| 3 −2 2 | 2.5744 | 34.82 | 6 | 1.3 | 0.0 | 12.9 | 4.1 |
| 0 1 8 | 2.5573 | 35.06 | 6 | 18.3 | 1.5 | 17.5 | 7.4 |
| 0 0 9 | 2.4416 | 36.78 | 2 | 24.4 | 0.8 | 35.4 | 9.3 |
| 2 1 4 | 2.3855 | 37.68 | 6 | 29.0 | 3.1 | 32.8 | 23.0 |
| 3 −1 4 | 2.3855 | 37.68 | 6 | 75.0 | 20.9 | 15.2 | 4.9 |
| 0 2 7 | 2.3379 | 38.47 | 6 | 13.8 | 0.7 | 24.7 | 12.5 |
| 3 0 0 | 2.3355 | 38.52 | 6 | 88.0 | 27.5 | 13.9 | 4.0 |
| 1 2 5 | 2.2682 | 39.71 | 6 | 24.0 | 1.9 | 4.1 | 0.3 |
| 3 −2 5 | 2.2682 | 39.71 | 6 | 0.5 | 0.0 | 11.4 | 2.5 |
| 0 3 3 | 2.2251 | 40.51 | 6 | 33.0 | 3.5 | 41.1 | 31.6 |
| 3 0 3 | 2.2251 | 40.51 | 6 | 69.8 | 15.5 | 73.1 | 100.0 |
| 2 0 8 | 2.1616 | 41.75 | 6 | 34.7 | 3.6 | 22.5 | 9.0 |
| 1 0 10 | 2.0968 | 43.11 | 6 | 28.4 | 2.2 | 43.1 | 31.2 |
| 1 1 9 | 2.0904 | 43.25 | 6 | 29.5 | 2.4 | 3.7 | 0.2 |
| 2 −1 9 | 2.0904 | 43.25 | 6 | 56.4 | 8.7 | 11.3 | 2.1 |
| 2 1 7 | 2.0242 | 44.74 | 6 | 24.7 | 1.6 | 2.4 | 0.1 |
| 3 −1 7 | 2.0242 | 44.74 | 6 | 51.9 | 6.8 | 73.1 | 83.9 |
| 2 2 0 | 2.0226 | 44.77 | 6 | 35.8 | 3.2 | 7.5 | 0.9 |
| 0 3 6 | 1.9692 | 46.06 | 6 | 57.6 | 7.9 | 59.5 | 53.0 |
| 3 0 6 | 1.9692 | 46.06 | 6 | 9.4 | 0.2 | 22.3 | 7.4 |
| 2 2 3 | 1.9496 | 46.54 | 6 | 4.4 | 0.0 | 44.4 | 28.9 |
| 4 −2 3 | 1.9496 | 46.54 | 6 | 0.9 | 0.0 | 27.8 | 11.4 |
| 3 1 2 | 1.9135 | 47.48 | 6 | 40.4 | 3.6 | 11.3 | 1.8 |
| 4 −1 2 | 1.9135 | 47.48 | 6 | 42.6 | 4.0 | 16.9 | 4.1 |
| 1 2 8 | 1.9065 | 47.66 | 6 | 29.9 | 2.0 | 14.9 | 3.1 |
| 3 −2 8 | 1.9065 | 47.66 | 6 | 48.9 | 5.3 | 36.6 | 18.9 |
| 0 2 10 | 1.8615 | 48.89 | 6 | 81.7 | 13.9 | 47.7 | 30.7 |
| 1 3 4 | 1.8320 | 49.73 | 6 | 36.1 | 2.6 | 0.1 | 0.0 |
| 4 −3 4 | 1.8320 | 49.73 | 6 | 72.4 | 10.5 | 49.8 | 32.6 |
| 0 0 12 | 1.8312 | 49.75 | 2 | 61.1 | 2.5 | 17.0 | 1.3 |
| 2 2 6 | 1.7705 | 51.58 | 6 | 70.1 | 9.0 | 15.5 | 3.0 |
| 4 −2 6 | 1.7705 | 51.58 | 6 | 84.0 | 13.0 | 33.3 | 13.7 |
| 4 0 1 | 1.7461 | 52.36 | 6 | 22.5 | 0.9 | 22.6 | 6.1 |
| 0 4 2 | 1.7298 | 52.89 | 6 | 57.3 | 5.7 | 18.4 | 4.0 |
| 2 1 10 | 1.6911 | 54.20 | 6 | 87.3 | 12.5 | 56.0 | 35.7 |
| 3 −1 10 | 1.6911 | 54.20 | 6 | 92.8 | 14.2 | 63.9 | 46.6 |
| 3 0 9 | 1.6877 | 54.31 | 6 | 26.7 | 1.2 | 26.6 | 8.0 |
| 1 1 12 | 1.6682 | 55.00 | 6 | 26.8 | 1.1 | 17.5 | 3.4 |
| 1 3 7 | 1.6523 | 55.58 | 6 | 35.2 | 1.9 | 51.4 | 28.9 |
| 4 −3 7 | 1.6523 | 55.58 | 6 | 27.6 | 1.2 | 14.2 | 2.2 |
| 0 4 5 | 1.6271 | 56.51 | 6 | 1.4 | 0.0 | 10.4 | 1.2 |
| 5 −2 1 | 1.6031 | 57.44 | 6 | 33.5 | 1.6 | 27.0 | 7.6 |
| 1 2 11 | 1.5948 | 57.76 | 6 | 27.4 | 1.1 | 39.7 | 16.3 |
| 3 −2 11 | 1.5948 | 57.76 | 6 | 41.7 | 2.5 | 13.8 | 2.0 |
| 3 1 8 | 1.5864 | 58.10 | 6 | 47.5 | 3.2 | 15.3 | 2.4 |
| 4 −1 8 | 1.5864 | 58.10 | 6 | 58.6 | 4.8 | 35.1 | 12.6 |
| 2 2 9 | 1.5576 | 59.28 | 6 | 39.9 | 2.1 | 11.8 | 1.4 |
| 4 −2 9 | 1.5576 | 59.28 | 6 | 25.4 | 0.9 | 14.3 | 2.0 |
| 3 2 4 | 1.5427 | 59.91 | 6 | 87.4 | 10.0 | 42.3 | 17.4 |
| 5 −2 4 | 1.5427 | 59.91 | 6 | 76.0 | 7.6 | 23.7 | 5.5 |
| 0 1 14 | 1.5317 | 60.39 | 6 | 41.5 | 2.2 | 2.7 | 0.1 |
| 4 1 0 | 1.5289 | 60.51 | 6 | 100.5 | 13.0 | 86.6 | 72.0 |
| 1 4 0 | 1.5289 | 60.51 | 6 | 53.5 | 3.7 | 14.9 | 2.1 |
| 0 2 13 | 1.5224 | 60.79 | 6 | 19.8 | 0.5 | 34.8 | 11.5 |
| 2 3 5 | 1.5096 | 61.36 | 6 | 21.1 | 0.6 | 12.6 | 1.5 |
| 5 −3 5 | 1.5096 | 61.36 | 6 | 44.1 | 2.4 | 28.2 | 7.5 |
| 1 4 3 | 1.4967 | 61.95 | 6 | 10.5 | 0.1 | 38.3 | 13.6 |
| 5 −1 3 | 1.4967 | 61.95 | 6 | 45.1 | 2.5 | 31.3 | 9.1 |
| 5 −4 3 | 1.4967 | 61.95 | 6 | 33.5 | 1.4 | 12.4 | 1.4 |
| 0 4 8 | 1.4769 | 62.88 | 6 | 47.5 | 2.7 | 2.3 | 0.0 |
| 1 3 10 | 1.4557 | 63.90 | 6 | 97.6 | 10.8 | 60.1 | 32.0 |
| 4 −3 10 | 1.4557 | 63.90 | 6 | 76.3 | 6.6 | 22.8 | 4.6 |
| 0 3 12 | 1.4411 | 64.62 | 6 | 41.4 | 1.9 | 10.8 | 1.0 |
| 3 0 12 | 1.4411 | 64.62 | 6 | 46.4 | 2.4 | 19.0 | 3.1 |
| 2 0 14 | 1.4324 | 65.06 | 6 | 81.1 | 7.2 | 45.5 | 17.9 |
| 3 2 7 | 1.4307 | 65.15 | 6 | 5.3 | 0.0 | 23.8 | 4.9 |
| 5 −2 7 | 1.4307 | 65.15 | 6 | 53.1 | 3.1 | 39.8 | 13.6 |
| 3 −1 13 | 1.4248 | 65.45 | 6 | 19.1 | 0.4 | 54.8 | 25.7 |
| 1 4 6 | 1.4109 | 66.18 | 6 | 64.3 | 4.4 | 30.5 | 7.8 |
| 4 1 6 | 1.4109 | 66.18 | 6 | 42.3 | 1.9 | 5.5 | 0.3 |
| 5 −1 6 | 1.4109 | 66.18 | 6 | 76.5 | 6.2 | 51.7 | 22.6 |
| 5 −4 6 | 1.4109 | 66.18 | 6 | 39.1 | 1.6 | 10.0 | 0.8 |
| 0 5 1 | 1.3984 | 66.85 | 6 | 28.4 | 0.8 | 41.1 | 14.1 |
| 3 1 11 | 1.3929 | 67.15 | 6 | 34.4 | 1.2 | 20.9 | 3.6 |
| 4 −1 11 | 1.3929 | 67.15 | 6 | 0.5 | 0.0 | 11.9 | 1.2 |
| 5 0 2 | 1.3900 | 67.31 | 6 | 11.4 | 0.1 | 15.6 | 2.0 |
| 1 1 15 | 1.3774 | 68.00 | 6 | 72.9 | 5.3 | 39.1 | 12.4 |
| 2 −1 15 | 1.3774 | 68.00 | 6 | 23.7 | 0.6 | 23.5 | 4.5 |
| 4 0 10 | 1.3697 | 68.44 | 6 | 86.1 | 7.3 | 23.1 | 4.3 |
| 0 5 4 | 1.3578 | 69.13 | 6 | 57.0 | 3.1 | 6.3 | 0.3 |
| 2 2 12 | 1.3575 | 69.14 | 6 | 25.3 | 0.6 | 26.7 | 5.6 |
| 1 2 14 | 1.3503 | 69.57 | 6 | 74.6 | 5.3 | 44.8 | 15.8 |
| 3 −2 14 | 1.3503 | 69.57 | 6 | 41.3 | 1.6 | 10.5 | 0.9 |
| 3 3 0 | 1.3484 | 69.68 | 6 | 102.5 | 9.9 | 65.1 | 33.3 |
| 1 0 16 | 1.3478 | 69.71 | 6 | 35.8 | 1.2 | 26.7 | 5.6 |

## Ordering F1-3

DFT's static cell, in P1, has a = 8.045, b = 8.046 and c = 8.669 Å, with α = 62.4°, β = 62.4° and γ = 60.0°. The thermal strain comes from the learned potential's phonons in twelve strained cells. To first order it is the elastic compliance times Σ E·γ/V, where E is a mode's energy with its zero-point part, γ its Grüneisen tensor and V the volume. At 300 K that gives 0.49%, 0.49% and 0.23% along a, b and c. The cell then has a = 8.085, b = 8.085 and c = 8.689 Å, with α = 62.3°, β = 62.3° and γ = 60.0°, which is 1.1% larger in volume. The fractional coordinates are left as DFT's.

### Thermal motion

An atom of mass m has U = Σ E·e·e*/(m·ω²), averaged over the mesh's wave vectors and summed over the branches, where E is a mode's energy with its zero-point part and e the atom's part of its eigenvector. These come from the learned potential's harmonic phonons, on a mesh of 8×8×8. A finite mesh misses a little of the longest waves' motion. At 300 K the distinct sites have the following, in Å², with B = 8π²U for the mean.

| Element and Wyckoff letter | x | y | z | Least U | Middle | Greatest | Mean U | B |
| --- | --- | --- | --- | --- | --- | --- | --- | --- |
| O a | 0.0163 | 0.7990 | 0.5755 | 0.0045 | 0.0151 | 0.0186 | 0.0127 | 1.00 |
| O a | 0.7989 | 0.6106 | 0.5769 | 0.0045 | 0.0151 | 0.0185 | 0.0127 | 1.00 |
| O a | 0.6107 | 0.0156 | 0.5757 | 0.0045 | 0.0151 | 0.0185 | 0.0127 | 1.00 |
| O a | 0.1702 | 0.5386 | 0.8007 | 0.0046 | 0.0083 | 0.0169 | 0.0099 | 0.78 |
| O a | 0.4921 | 0.1687 | 0.8013 | 0.0047 | 0.0083 | 0.0168 | 0.0099 | 0.78 |
| O a | 0.5389 | 0.4914 | 0.8018 | 0.0047 | 0.0082 | 0.0168 | 0.0099 | 0.78 |
| O a | 0.7472 | 0.8662 | 0.2657 | 0.0046 | 0.0082 | 0.0124 | 0.0084 | 0.66 |
| O a | 0.8670 | 0.1218 | 0.2653 | 0.0047 | 0.0081 | 0.0124 | 0.0084 | 0.66 |
| O a | 0.1219 | 0.7473 | 0.2644 | 0.0046 | 0.0082 | 0.0124 | 0.0084 | 0.66 |
| O a | 0.5302 | 0.1576 | 0.1045 | 0.0050 | 0.0101 | 0.0199 | 0.0117 | 0.92 |
| O a | 0.2090 | 0.5267 | 0.1068 | 0.0051 | 0.0101 | 0.0199 | 0.0117 | 0.92 |
| O a | 0.1585 | 0.2084 | 0.1054 | 0.0051 | 0.0101 | 0.0199 | 0.0117 | 0.92 |
| O a | 0.2566 | 0.1317 | 0.7339 | 0.0046 | 0.0083 | 0.0128 | 0.0086 | 0.68 |
| O a | 0.1331 | 0.8786 | 0.7332 | 0.0046 | 0.0083 | 0.0128 | 0.0086 | 0.68 |
| O a | 0.8788 | 0.2562 | 0.7332 | 0.0046 | 0.0084 | 0.0128 | 0.0086 | 0.68 |
| O a | 0.7931 | 0.4729 | 0.8941 | 0.0053 | 0.0100 | 0.0210 | 0.0121 | 0.96 |
| O a | 0.8417 | 0.7921 | 0.8930 | 0.0053 | 0.0100 | 0.0210 | 0.0121 | 0.96 |
| O a | 0.4752 | 0.8402 | 0.8929 | 0.0052 | 0.0101 | 0.0210 | 0.0121 | 0.95 |
| O a | 0.1998 | 0.3944 | 0.4243 | 0.0044 | 0.0149 | 0.0181 | 0.0125 | 0.98 |
| O a | 0.3934 | 0.9857 | 0.4218 | 0.0044 | 0.0149 | 0.0182 | 0.0125 | 0.98 |
| O a | 0.9849 | 0.2002 | 0.4227 | 0.0043 | 0.0149 | 0.0182 | 0.0125 | 0.99 |
| O a | 0.8298 | 0.4621 | 0.1984 | 0.0047 | 0.0083 | 0.0169 | 0.0100 | 0.79 |
| O a | 0.5113 | 0.8292 | 0.1983 | 0.0048 | 0.0083 | 0.0168 | 0.0100 | 0.79 |
| O a | 0.4623 | 0.5110 | 0.1985 | 0.0048 | 0.0082 | 0.0168 | 0.0099 | 0.79 |
| S a | 0.9608 | 0.2489 | 0.2473 | 0.0039 | 0.0043 | 0.0064 | 0.0049 | 0.38 |
| S a | 0.2492 | 0.5439 | 0.2478 | 0.0040 | 0.0042 | 0.0063 | 0.0049 | 0.38 |
| S a | 0.5447 | 0.9604 | 0.2469 | 0.0040 | 0.0042 | 0.0064 | 0.0049 | 0.38 |
| S a | 0.7517 | 0.4587 | 0.7523 | 0.0040 | 0.0043 | 0.0064 | 0.0049 | 0.39 |
| S a | 0.4596 | 0.0380 | 0.7518 | 0.0039 | 0.0043 | 0.0064 | 0.0049 | 0.39 |
| S a | 0.0393 | 0.7513 | 0.7515 | 0.0039 | 0.0044 | 0.0064 | 0.0049 | 0.39 |
| Cr a | 0.1444 | 0.1443 | 0.5687 | 0.0043 | 0.0045 | 0.0046 | 0.0045 | 0.35 |
| Cr a | 0.3490 | 0.3480 | 0.9555 | 0.0043 | 0.0044 | 0.0048 | 0.0045 | 0.36 |
| Ga a | 0.6524 | 0.6513 | 0.0459 | 0.0052 | 0.0053 | 0.0054 | 0.0053 | 0.42 |
| Ga a | 0.8574 | 0.8567 | 0.4302 | 0.0049 | 0.0053 | 0.0053 | 0.0052 | 0.41 |

| T (K) | Mean U of O | Mean U of S | Mean U of Cr | Mean U of Ga |
| --- | --- | --- | --- | --- |
| 0 | 0.0036 | 0.0015 | 0.0014 | 0.0014 |
| 100 | 0.0049 | 0.0022 | 0.0020 | 0.0022 |
| 200 | 0.0077 | 0.0035 | 0.0032 | 0.0036 |
| 300 | 0.0107 | 0.0049 | 0.0045 | 0.0052 |
| 400 | 0.0139 | 0.0063 | 0.0059 | 0.0068 |
| 600 | 0.0204 | 0.0093 | 0.0086 | 0.0102 |
| 900 | 0.0302 | 0.0137 | 0.0128 | 0.0152 |

### The strongest X-ray line, worked through

For 1 0 −1, d = 4.3240 Å, so 2θ = 20.52° and sin θ/λ = 0.1156 per Å. Each element's sum is over its atoms in the calculated cell of 34, and holds their phases and thermal factors.

| Element | f (electrons) | Sum, real part | Imaginary part |
| --- | --- | --- | --- |
| O | 7.02 | −2.381 | −0.043 |
| S | 13.69 | 0.977 | −0.006 |
| Cr | 21.24 | −1.665 | 0.161 |
| Ga | 28.10 | −1.672 | −0.178 |

Adding f times each sum gives |F| = 85.7 electrons. The line's strength is |F|² times the number of equivalent reflections, 2, times the Lorentz and polarisation factor (1 + cos²2θ)/(sin²θ·cos θ) = 60.1. Neutrons have the same form without the factor 1 + cos²2θ.

### Lines

From 2θ = 3.1° to 70°, 309 distinct reflections reach 1% of the strongest for X-rays or for neutrons. These are the 150 strongest. Reflections that overlap are listed apart.

| h k l | d (Å) | 2θ (°) | Equivalents | X-ray F (electrons) | X-ray strength (strongest = 100) | Neutron F (fm) | Neutron strength (strongest = 100) |
| --- | --- | --- | --- | --- | --- | --- | --- |
| 1 0 1 | 5.9067 | 14.99 | 2 | 61.0 | 96.4 | 22.8 | 76.5 |
| 0 1 1 | 5.9064 | 14.99 | 2 | 60.8 | 95.8 | 22.7 | 75.9 |
| 1 1 0 | 5.9059 | 14.99 | 2 | 60.9 | 96.2 | 22.7 | 76.2 |
| 0 1 −1 | 4.3246 | 20.52 | 2 | 85.5 | 99.4 | 29.2 | 67.8 |
| 1 0 −1 | 4.3240 | 20.52 | 2 | 85.7 | 100.0 | 29.3 | 68.4 |
| 1 1 2 | 4.3234 | 20.53 | 2 | 85.5 | 99.5 | 29.2 | 67.8 |
| 1 −1 0 | 4.0438 | 21.96 | 2 | 52.1 | 32.0 | 7.2 | 3.6 |
| 1 2 1 | 4.0427 | 21.97 | 2 | 52.3 | 32.3 | 7.3 | 3.8 |
| 2 1 1 | 4.0425 | 21.97 | 2 | 52.2 | 32.1 | 7.2 | 3.7 |
| 0 0 2 | 3.6648 | 24.27 | 2 | 45.3 | 19.7 | 34.1 | 66.9 |
| 1 −1 1 | 3.5408 | 25.13 | 2 | 95.0 | 80.5 | 41.5 | 92.8 |
| −1 1 1 | 3.5405 | 25.13 | 2 | 89.4 | 71.2 | 39.1 | 82.3 |
| 1 2 0 | 3.5402 | 25.13 | 2 | 89.5 | 71.4 | 39.1 | 82.4 |
| 2 1 0 | 3.5399 | 25.14 | 2 | 95.2 | 80.8 | 41.6 | 93.0 |
| 2 1 2 | 3.5397 | 25.14 | 2 | 89.5 | 71.4 | 39.2 | 82.5 |
| 1 2 2 | 3.5397 | 25.14 | 2 | 95.3 | 80.9 | 41.6 | 93.3 |
| 2 0 2 | 2.9534 | 30.24 | 2 | 108.9 | 71.4 | 37.3 | 52.7 |
| 0 2 2 | 2.9532 | 30.24 | 2 | 108.8 | 71.2 | 37.1 | 52.2 |
| 2 2 0 | 2.9529 | 30.24 | 2 | 108.7 | 71.0 | 37.2 | 52.3 |
| 1 −1 2 | 2.7157 | 32.96 | 2 | 90.6 | 41.1 | 16.8 | 9.1 |
| 1 2 −1 | 2.7154 | 32.96 | 2 | 100.1 | 50.1 | 28.5 | 26.2 |
| −1 1 2 | 2.7154 | 32.96 | 2 | 100.0 | 50.0 | 28.4 | 26.1 |
| 2 1 −1 | 2.7152 | 32.96 | 2 | 90.2 | 40.7 | 16.5 | 8.8 |
| 2 1 3 | 2.7151 | 32.96 | 2 | 99.9 | 49.9 | 28.4 | 26.0 |
| 1 2 3 | 2.7150 | 32.97 | 2 | 90.2 | 40.6 | 16.6 | 8.9 |
| 1 −2 0 | 2.6283 | 34.08 | 2 | 45.9 | 9.8 | 26.7 | 21.6 |
| 2 −1 0 | 2.6282 | 34.09 | 2 | 42.1 | 8.3 | 20.0 | 12.1 |
| 1 3 1 | 2.6279 | 34.09 | 2 | 42.1 | 8.2 | 20.2 | 12.3 |
| 3 1 1 | 2.6276 | 34.09 | 2 | 45.3 | 9.5 | 26.4 | 21.0 |
| 2 3 2 | 2.6274 | 34.10 | 2 | 45.4 | 9.6 | 26.4 | 21.0 |
| 3 2 2 | 2.6273 | 34.10 | 2 | 41.9 | 8.1 | 20.0 | 12.1 |
| 1 0 3 | 2.5586 | 35.04 | 2 | 16.4 | 1.2 | 18.9 | 10.3 |
| 1 1 −2 | 2.5586 | 35.04 | 2 | 16.3 | 1.2 | 18.9 | 10.2 |
| 0 1 3 | 2.5585 | 35.04 | 2 | 16.6 | 1.2 | 18.6 | 10.0 |
| 0 0 3 | 2.4432 | 36.76 | 2 | 23.4 | 2.1 | 32.7 | 28.3 |
| 1 −2 1 | 2.3852 | 37.68 | 2 | 29.5 | 3.3 | 32.2 | 26.2 |
| −2 1 1 | 2.3850 | 37.69 | 2 | 74.4 | 20.6 | 15.0 | 5.7 |
| 1 3 0 | 2.3849 | 37.69 | 2 | 74.6 | 20.8 | 15.3 | 5.9 |
| 3 1 0 | 2.3846 | 37.69 | 2 | 29.2 | 3.2 | 32.5 | 26.6 |
| 2 3 3 | 2.3843 | 37.70 | 2 | 29.2 | 3.2 | 32.6 | 26.8 |
| 3 2 3 | 2.3843 | 37.70 | 2 | 74.5 | 20.7 | 15.1 | 5.7 |
| 2 0 3 | 2.3383 | 38.47 | 2 | 27.1 | 2.6 | 31.9 | 24.8 |
| 2 2 −1 | 2.3381 | 38.47 | 2 | 27.1 | 2.6 | 32.0 | 24.9 |
| 0 2 3 | 2.3381 | 38.47 | 2 | 27.3 | 2.7 | 32.0 | 24.9 |
| 0 3 1 | 2.3345 | 38.53 | 2 | 88.3 | 27.7 | 13.8 | 4.6 |
| 3 0 1 | 2.3344 | 38.54 | 2 | 88.2 | 27.6 | 13.9 | 4.7 |
| 3 3 2 | 2.3338 | 38.55 | 2 | 88.3 | 27.7 | 13.7 | 4.5 |
| 0 3 0 | 2.2245 | 40.52 | 2 | 58.5 | 10.9 | 67.2 | 100.0 |
| 3 0 2 | 2.2243 | 40.52 | 2 | 45.7 | 6.6 | 48.0 | 51.0 |
| 0 3 2 | 2.2243 | 40.52 | 2 | 45.9 | 6.7 | 48.2 | 51.4 |
| 3 0 0 | 2.2243 | 40.52 | 2 | 58.5 | 10.9 | 67.1 | 99.7 |
| 3 3 1 | 2.2238 | 40.53 | 2 | 45.9 | 6.7 | 48.2 | 51.3 |
| 3 3 3 | 2.2237 | 40.54 | 2 | 58.6 | 10.9 | 67.2 | 99.9 |
| 0 2 −2 | 2.1623 | 41.74 | 2 | 33.2 | 3.3 | 21.6 | 9.8 |
| 2 0 −2 | 2.1620 | 41.74 | 2 | 33.9 | 3.4 | 22.2 | 10.4 |
| 2 2 4 | 2.1617 | 41.75 | 2 | 33.5 | 3.3 | 21.8 | 10.0 |
| 0 1 −3 | 2.0980 | 43.08 | 2 | 28.9 | 2.3 | 43.2 | 37.0 |
| 1 0 −3 | 2.0979 | 43.08 | 2 | 29.0 | 2.3 | 42.8 | 36.4 |
| 1 1 4 | 2.0978 | 43.09 | 2 | 29.1 | 2.3 | 42.8 | 36.4 |
| 1 2 −2 | 2.0912 | 43.23 | 2 | 62.5 | 10.7 | 15.4 | 4.7 |
| −1 1 3 | 2.0910 | 43.23 | 2 | 62.2 | 10.6 | 14.7 | 4.3 |
| 2 1 4 | 2.0909 | 43.23 | 2 | 62.2 | 10.6 | 14.8 | 4.3 |
| 1 3 −1 | 2.0242 | 44.73 | 2 | 39.9 | 4.1 | 66.9 | 83.2 |
| −2 1 2 | 2.0242 | 44.74 | 2 | 40.1 | 4.1 | 66.9 | 83.2 |
| 3 2 4 | 2.0238 | 44.74 | 2 | 39.8 | 4.0 | 66.8 | 82.8 |
| 3 0 3 | 1.9689 | 46.06 | 2 | 58.6 | 8.2 | 60.2 | 64.0 |
| 0 3 3 | 1.9688 | 46.06 | 2 | 58.2 | 8.1 | 59.9 | 63.4 |
| 3 3 0 | 1.9686 | 46.07 | 2 | 58.5 | 8.1 | 60.1 | 63.8 |
| 2 −2 1 | 1.9491 | 46.56 | 2 | 15.9 | 0.6 | 50.5 | 44.2 |
| 2 4 3 | 1.9485 | 46.57 | 2 | 15.7 | 0.6 | 50.2 | 43.7 |
| 4 2 1 | 1.9485 | 46.57 | 2 | 16.0 | 0.6 | 50.4 | 44.1 |
| −1 2 3 | 1.9066 | 47.66 | 2 | 47.4 | 5.0 | 35.1 | 20.6 |
| 2 3 −1 | 1.9065 | 47.66 | 2 | 46.8 | 4.8 | 34.4 | 19.8 |
| 3 1 4 | 1.9064 | 47.66 | 2 | 47.4 | 4.9 | 35.0 | 20.5 |
| 2 0 4 | 1.8622 | 48.87 | 2 | 83.4 | 14.5 | 49.1 | 38.5 |
| 2 2 −2 | 1.8621 | 48.87 | 2 | 83.4 | 14.5 | 49.1 | 38.4 |
| 0 2 4 | 1.8620 | 48.87 | 2 | 83.4 | 14.5 | 49.2 | 38.6 |
| −1 3 2 | 1.8315 | 49.74 | 2 | 71.4 | 10.2 | 48.6 | 36.5 |
| 4 1 3 | 1.8312 | 49.75 | 2 | 71.5 | 10.2 | 48.7 | 36.7 |
| 3 4 1 | 1.8311 | 49.75 | 2 | 71.2 | 10.1 | 48.6 | 36.5 |
| 2 −2 2 | 1.7704 | 51.58 | 2 | 70.9 | 9.3 | 16.3 | 3.9 |
| −2 2 2 | 1.7702 | 51.59 | 2 | 85.1 | 13.3 | 33.6 | 16.4 |
| 2 4 0 | 1.7701 | 51.59 | 2 | 85.6 | 13.5 | 33.9 | 16.8 |
| 4 2 0 | 1.7699 | 51.60 | 2 | 71.0 | 9.3 | 16.3 | 3.9 |
| 4 2 4 | 1.7699 | 51.60 | 2 | 85.3 | 13.4 | 33.7 | 16.5 |
| 1 −2 3 | 1.6916 | 54.18 | 2 | 87.8 | 12.7 | 56.4 | 42.9 |
| 1 3 −2 | 1.6915 | 54.18 | 2 | 93.1 | 14.3 | 63.0 | 53.5 |
| −2 1 3 | 1.6914 | 54.18 | 2 | 93.3 | 14.3 | 63.2 | 53.9 |
| 3 1 −2 | 1.6913 | 54.19 | 2 | 87.7 | 12.7 | 56.3 | 42.6 |
| 3 2 5 | 1.6912 | 54.19 | 2 | 93.1 | 14.2 | 62.9 | 53.3 |
| 2 3 5 | 1.6911 | 54.19 | 2 | 87.6 | 12.6 | 56.2 | 42.5 |
| 0 3 −2 | 1.6880 | 54.30 | 2 | 32.2 | 1.7 | 29.5 | 11.7 |
| 3 0 −2 | 1.6878 | 54.31 | 2 | 32.7 | 1.8 | 29.9 | 12.0 |
| 3 3 5 | 1.6875 | 54.32 | 2 | 32.6 | 1.7 | 29.9 | 12.0 |
| 3 −1 3 | 1.6522 | 55.58 | 2 | 47.0 | 3.4 | 57.9 | 43.3 |
| 1 4 4 | 1.6519 | 55.59 | 2 | 47.1 | 3.4 | 58.0 | 43.5 |
| 4 3 0 | 1.6518 | 55.59 | 2 | 47.0 | 3.4 | 57.9 | 43.3 |
| 3 −2 0 | 1.6025 | 57.46 | 2 | 42.0 | 2.5 | 31.9 | 12.5 |
| 2 5 2 | 1.6022 | 57.47 | 2 | 42.1 | 2.6 | 31.8 | 12.4 |
| 5 3 3 | 1.6020 | 57.48 | 2 | 42.2 | 2.6 | 31.9 | 12.5 |
| 2 −1 4 | 1.5953 | 57.74 | 2 | 19.7 | 0.6 | 35.3 | 15.2 |
| 3 2 −2 | 1.5951 | 57.75 | 2 | 20.3 | 0.6 | 35.5 | 15.4 |
| 1 3 5 | 1.5950 | 57.76 | 2 | 20.1 | 0.6 | 35.6 | 15.4 |
| 1 4 −1 | 1.5863 | 58.10 | 2 | 56.1 | 4.4 | 33.6 | 13.6 |
| −3 1 2 | 1.5863 | 58.10 | 2 | 56.3 | 4.4 | 33.3 | 13.4 |
| 4 3 5 | 1.5859 | 58.12 | 2 | 56.4 | 4.5 | 33.5 | 13.5 |
| 2 −3 1 | 1.5424 | 59.92 | 2 | 87.2 | 10.0 | 42.8 | 21.1 |
| 5 2 1 | 1.5419 | 59.94 | 2 | 87.2 | 10.0 | 42.8 | 21.1 |
| 3 5 4 | 1.5418 | 59.95 | 2 | 87.5 | 10.0 | 43.0 | 21.3 |
| −1 4 1 | 1.5284 | 60.53 | 2 | 100.8 | 13.0 | 87.3 | 86.4 |
| 5 1 2 | 1.5281 | 60.54 | 2 | 100.6 | 13.0 | 87.1 | 85.9 |
| 4 5 3 | 1.5279 | 60.55 | 2 | 100.6 | 13.0 | 87.0 | 85.9 |
| 2 2 −3 | 1.5231 | 60.76 | 2 | 12.1 | 0.2 | 28.8 | 9.3 |
| 0 2 5 | 1.5230 | 60.77 | 2 | 12.3 | 0.2 | 28.8 | 9.3 |
| −2 3 2 | 1.5092 | 61.38 | 2 | 44.8 | 2.5 | 29.2 | 9.5 |
| 3 5 1 | 1.5089 | 61.39 | 2 | 44.3 | 2.4 | 29.1 | 9.4 |
| 5 2 4 | 1.5089 | 61.40 | 2 | 44.4 | 2.5 | 29.2 | 9.5 |
| 4 −1 2 | 1.4961 | 61.98 | 2 | 3.9 | 0.0 | 32.0 | 11.2 |
| 1 5 3 | 1.4960 | 61.98 | 2 | 2.9 | 0.0 | 31.8 | 11.0 |
| 5 4 2 | 1.4957 | 62.00 | 2 | 4.0 | 0.0 | 31.8 | 11.0 |
| 3 −1 4 | 1.4558 | 63.89 | 2 | 99.5 | 11.3 | 62.0 | 40.2 |
| 4 3 −1 | 1.4556 | 63.90 | 2 | 99.0 | 11.1 | 61.6 | 39.7 |
| 1 4 5 | 1.4556 | 63.90 | 2 | 99.1 | 11.2 | 61.5 | 39.6 |
| 0 2 −4 | 1.4332 | 65.02 | 2 | 79.8 | 7.0 | 44.0 | 19.7 |
| 2 0 −4 | 1.4330 | 65.03 | 2 | 79.6 | 6.9 | 43.8 | 19.6 |
| 2 2 6 | 1.4329 | 65.04 | 2 | 80.2 | 7.0 | 44.5 | 20.2 |
| −3 2 2 | 1.4305 | 65.16 | 2 | 40.6 | 1.8 | 32.2 | 10.6 |
| 2 5 0 | 1.4304 | 65.17 | 2 | 40.8 | 1.8 | 32.5 | 10.8 |
| 5 3 5 | 1.4301 | 65.18 | 2 | 40.5 | 1.8 | 32.2 | 10.5 |
| 1 3 −3 | 1.4254 | 65.42 | 2 | 29.4 | 0.9 | 60.9 | 37.6 |
| −2 1 4 | 1.4253 | 65.43 | 2 | 29.6 | 0.9 | 60.9 | 37.6 |
| 3 2 6 | 1.4251 | 65.44 | 2 | 29.4 | 0.9 | 60.9 | 37.5 |
| 4 −1 3 | 1.4106 | 66.20 | 2 | 65.8 | 4.6 | 31.0 | 9.6 |
| 1 5 0 | 1.4106 | 66.20 | 2 | 77.2 | 6.3 | 51.9 | 26.8 |
| −4 1 1 | 1.4105 | 66.20 | 2 | 77.4 | 6.3 | 52.4 | 27.3 |
| 1 5 4 | 1.4104 | 66.21 | 2 | 65.7 | 4.5 | 31.4 | 9.8 |
| 5 4 1 | 1.4102 | 66.22 | 2 | 66.0 | 4.6 | 31.3 | 9.8 |
| 5 4 5 | 1.4101 | 66.22 | 2 | 77.2 | 6.3 | 52.2 | 27.2 |
| 0 5 2 | 1.3979 | 66.88 | 2 | 23.2 | 0.6 | 36.9 | 13.4 |
| 5 0 2 | 1.3978 | 66.88 | 2 | 22.7 | 0.5 | 36.5 | 13.1 |
| 5 5 3 | 1.3974 | 66.90 | 2 | 22.8 | 0.5 | 36.5 | 13.1 |
| 1 −1 5 | 1.3782 | 67.96 | 2 | 68.6 | 4.7 | 37.0 | 13.2 |
| 2 1 −4 | 1.3781 | 67.97 | 2 | 69.1 | 4.8 | 37.5 | 13.5 |
| 1 2 6 | 1.3780 | 67.97 | 2 | 69.0 | 4.7 | 37.4 | 13.4 |
| 2 −1 5 | 1.3508 | 69.54 | 2 | 74.5 | 5.3 | 44.4 | 18.4 |
| 3 2 −3 | 1.3507 | 69.54 | 2 | 74.5 | 5.3 | 44.7 | 18.6 |
| 1 3 6 | 1.3506 | 69.55 | 2 | 74.3 | 5.2 | 44.4 | 18.3 |
| 3 −3 0 | 1.3479 | 69.71 | 2 | 103.4 | 10.1 | 66.1 | 40.6 |
| 3 6 3 | 1.3476 | 69.73 | 2 | 103.0 | 10.0 | 65.7 | 40.0 |
| 6 3 3 | 1.3475 | 69.73 | 2 | 103.3 | 10.1 | 65.9 | 40.3 |

## Limits

Texture, absorption, anomalous scattering and diffuse scattering are left out. Each ordering is periodic, so lines that come only from its order would be weaker, broader or absent in a disordered sample. The neutron pattern is the nuclei's alone, with no magnetic lines. No separate long-range electric term is added to the phonons, so the splitting of longitudinal from transverse optical modes is missing at Γ and rough near it.
